# Polymorphs under pressure: KEr3Te3Br18Cl4, polymorph F1

DFT here is VASP in r²SCAN+rVV10.

The nominal charges in KEr3Te3Br18Cl4 are K +1, Er +3, Te +4, Br -1 and Cl -1.

## The polymorphs of KEr3Te3Br18Cl4 under pressure

Pressure favours the denser polymorph, since its free energy rises at a rate equal to its volume. All are counted from F1, which has the lowest free energy at 300 K among those calculated in DFT, though it need not have the lowest static energy. To first order, one that lies ΔF above it and differs in volume by ΔV overtakes it at P = −ΔF/ΔV, where one GPa times one Å³ is 6.2415 meV. The static energy ΔE gives a second estimate, without vibrations or the orderings' entropy.

No new runs are needed for this. A static energy is that of the polymorph's lowest state, as it was relaxed for the ranking in r²SCAN+rVV10, with the 4f shell of Er in the core, with no spin–orbit coupling, and a volume is the mean over its states by their shares at 300 K. The free energies are those of the polymorphs' ranking, which adds the learned potential's harmonic vibrations and the orderings' entropy to DFT's energies. A relaxation settles a volume only roughly, so a ΔV within a chosen 0.5%, here 0.168 Å³/atom, is taken to leave the crossing unresolved.

| polymorph | volume (Å³/atom) | ΔV (Å³/atom) | ΔF at 300 K (meV/atom) | static ΔE (meV/atom) | crossing at 300 K (GPa) | static crossing (GPa) |
| --- | --- | --- | --- | --- | --- | --- |
| F1 | 33.784 | 0.000 | 0.00 | 0.00 | — | — |
| S542 | 35.128 | +1.344 | +8.41 | +7.84 | none | none |
| F3 | 34.560 | +0.776 | +10.31 | +8.70 | none | none |
| S620 | 34.958 | +1.174 | +10.82 | +10.18 | none | none |
| S628 | 33.990 | +0.206 | +17.82 | +14.36 | none | none |
| S612 | 33.915 | +0.131 | +18.47 | +15.94 | unresolved | unresolved |
| S619 | 33.548 | -0.236 | +18.69 | +15.65 | above 2.1 | above 2.1 |
| S639 | 34.458 | +0.674 | +20.44 | +20.20 | none | none |
| S1022 | 36.444 | +2.660 | +24.10 | +28.35 | none | none |
| S1569 | 33.640 | -0.144 | +25.21 | +23.44 | unresolved | unresolved |

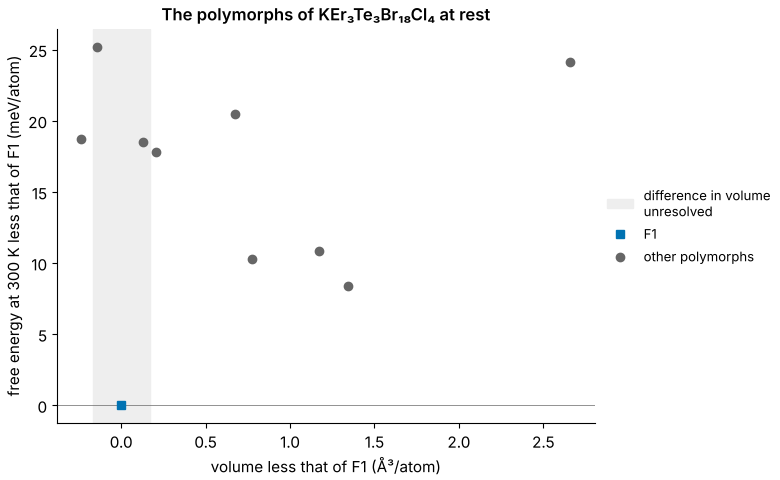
Each polymorph's free energy at 300 K against its static volume, both counted from those of F1. Pressure favours the points to the left.

First order neglects that two polymorphs may compress differently, so it holds only at a pressure that is small beside the bulk modulus. That of F1's main ordering is 10.4 GPa, and the order is followed to a fifth of it, 2.1 GPa. No polymorph that is more than 0.5% denser overtakes F1 at 300 K up to 2.1 GPa.

### How far to trust it

The thermal terms are the learned potential's and harmonic, which is poor for a polymorph with soft modes, and nothing here measures their error. The volumes are static ones at rest, so thermal expansion is left out. Only polymorphs that were calculated in DFT are compared, so a denser one that is high at rest would be missed, and so would decomposition into other compounds.
